# X-ray absorption at the K edges: Sc2SnI8, polymorph F1

The nominal charges in Sc2SnI8 are Sc +3, Sn +2 and I -1.

At a K edge an X-ray lifts a 1s electron into the empty states that have p character at the same atom. The edge's place follows the atom's charge, and its shape the neighbours' arrangement, so it is a fingerprint of the site that needs no long-range order. An electron-loss spectrum at small angles has the same shape.

The hole pulls those states down, so it is put in. For each absorbing site a supercell is converged in r²SCAN at a cutoff of 450 eV, with the atoms held and one electron taken from that atom's 1s shell. With that density held, many more bands are found on a mesh at least as fine, and VASP sums the dipole transitions into the imaginary permittivity ε₂. It prints that multiplied by the factor CH_AMPLIFICATION, and the cross-section is σ = ωε₂V/c, with V the supercell's volume.

A transition's energy is the cost of making the hole, plus the empty level's own energy, which in a metal is counted from the Fermi level. That holds a constant of the absorber's PAW file, so only differences between crystals have meaning. The absorbing atom can have a fuller PAW file than the others, with its hole or without, so one supercell's energy and count of electrons can differ from one absorbing element to the next. The holes are made on sites that are picked to differ in the ground state's core levels and in neighbours, and each stands for the sites that are most like it in both. Quadrupole transitions, spin–orbit coupling, vibrations, multiplets and the hole's lifetime are left out.

Ordering of polymorph F1: F1-1, P-1, 22 atoms, standing for orderings with 100% of the polymorph's weight at 300 K.

For reference, ScI3 and SnI2 are relaxed in the same way and put through the same calculation. They made up the lowest mixture of competing phases at 0 K in the learned potential of the structure search. DFT may favour another mixture, so a sample that split could hold other phases, with other spectra.

## Sc2SnI8, polymorph F1, ordering F1-1

Within 0.02 Å its space group is P-1, and its cell of 22 atoms has these vectors in Å, which fix x, y and z: a₁ = (7.3931, -0.0051, -0.0057); a₂ = (3.6633, 7.1509, 0.0045); a₃ = (3.6714, 1.9994, 16.3516). Each atom's number in VASP's tables for this cell (a supercell has its own), its site and its fractional coordinates are:

```
  1 Sc1   0.24970 0.55934 0.44091
  2 Sc2   0.24479 0.80041 0.19851
  3 Sc1   0.75030 0.44066 0.55909
  4 Sc2   0.75521 0.19959 0.80149
  5 Sn1   0.74369 0.92984 0.07496
  6 Sn1   0.25631 0.07016 0.92504
  7 I1    0.26392 0.14635 0.11448
  8 I2    0.80665 0.76775 0.47454
  9 I3    0.21906 0.69067 0.04914
 10 I4    0.27847 0.89426 0.34916
 11 I5    0.68543 0.59088 0.16362
 12 I6    0.80449 0.01440 0.22928
 13 I3    0.78094 0.30933 0.95086
 14 I7    0.69236 0.34215 0.41429
 15 I7    0.30764 0.65785 0.58571
 16 I5    0.31457 0.40912 0.83638
 17 I2    0.19335 0.23225 0.52546
 18 I6    0.19551 0.98560 0.77072
 19 I4    0.72153 0.10574 0.65084
 20 I8    0.78110 0.53553 0.71036
 21 I8    0.21890 0.46447 0.28964
 22 I1    0.73608 0.85365 0.88552
```

| Site | Atoms in the cell | Neighbours (within 1.2 times either atom's nearest, as they are or scaled by covalent radii, with no atom but hydrogen between; a cation among anions lists only those) |
| --- | --- | --- |
| Sc1 | 2 | 6 I at 2.88–2.91 Å |
| Sc2 | 2 | 6 I at 2.89–2.91 Å |
| Sn1 | 2 | 6 I at 2.99–3.41 Å |
| I1 | 2 | 1 Sc at 2.90 Å; 2 Sn at 3.14–3.39 Å |
| I2 | 2 | 2 Sc at 2.88–2.91 Å |
| I3 | 2 | 1 Sc at 2.91 Å; 2 Sn at 3.12–3.41 Å |
| I4 | 2 | 2 Sc at 2.89 Å |
| I5 | 2 | 1 Sc at 2.89 Å; 1 Sn at 2.99 Å |
| I6 | 2 | 1 Sc at 2.89 Å; 1 Sn at 2.99 Å |
| I7 | 2 | 2 Sc at 2.89–2.91 Å |
| I8 | 2 | 2 Sc at 2.89–2.89 Å |

Its holes are made in a supercell of 66 atoms, in which a hole's images lie at least 13.2 Å away. The electron leaves the cell, whose charge a uniform background cancels.

With this electronic permittivity, from r²SCAN for independent particles, the images' energy is 0.252 eV.

```
  frequency dependent      REAL DIELECTRIC FUNCTION (independent particle, no local field effects) density-density
     E(ev)        X           Y           Z          XY          YZ          ZX
  --------------------------------------------------------------------------------------------------------------
    0.000000    6.018531    5.477029    6.012641   -0.044868   -0.177502   -0.030050
```

A hole in Sc2's 1s shell, on a 2×2×2 mesh. The settings with the hole are below, and then the last cycles without it and with it.

```
ENCUT = 450
LREAL = Auto
NBANDS = 256
ISMEAR = 0
SIGMA = 0.03
METAGGA = R2SCAN
ICORELEVEL = 2
CLNT = 1
CLN = 1
CLL = 0
CLZ = 1
NELECT = 492.0

       N       E                     dE             d eps       ncg     rms          rms(c)
DAV:   6    -0.154493042491E+04   -0.89607E-05   -0.11616E-03  6900   0.109E-01    0.183E-01
DAV:   7    -0.154493045448E+04   -0.29573E-04   -0.23484E-04  3555   0.460E-02
   1 F= -.15449305E+04 E0= -.15449305E+04  d E =-.998573E-30
the core state eigenenergies are
   1-  1s  -4433.1725  2s   -480.8419  2p   -395.2407

       N       E                     dE             d eps       ncg     rms          rms(c)
DAV:  25    -0.161909629745E+04    0.94493E-04   -0.35840E-04  4695   0.513E-02    0.394E-01
DAV:  26    -0.161909627370E+04    0.23744E-04   -0.45296E-05  2880   0.290E-02
   1 F= -.16190963E+04 E0= -.16190963E+04  d E =-.147761E-21
```

The transitions use 1740 bands on a 2×2×2 mesh, and are amplified 800000 times. These are VASP's rows round the strongest, with the energy in eV on its own scale and ε₂ along xx, yy and zz, cut of the off-diagonal columns, which aren't used:

```
   4402.408510411809      0.216869036267      0.389194077341      0.200534988310
   4402.434073298205      0.211664250398      0.337426584682      0.241131146612
   4402.459636184599      0.198222199032      0.245781134264      0.270332591664
   4402.485199070994      0.198090582776      0.188692360262      0.275668308176
   4402.510761957389      0.217651983643      0.208558904458      0.246550738467
   4402.536324843784      0.249850933624      0.277023181246      0.216349781850
   4402.561887730179      0.280335939857      0.307022562627      0.219430701098
   4402.587450616574      0.280687427726      0.268235219405      0.226614416780
   4402.613013502969      0.249049688236      0.223678365830      0.201090367217
   4402.638576389364      0.213873149740      0.234158278107      0.159346338063
   4402.664139275759      0.190872446403      0.302511567172      0.145819891444
   4402.689702162153      0.181682407569      0.356806022259      0.183248896033
   4402.715265048549      0.179318135446      0.323269373673      0.241871743936
```

In the strongest row the mean of xx, yy and zz is 0.269, so before any further broadening σ = 4402.6 eV × (0.269/800000) × 2594 Å³/(ħc = 1973.3 eV Å) = 0.195 Mb, as 1 Å² is 100 Mb. The table's scale differs from the bands' by a constant, and on theirs that row is at 8.91 eV.

With the PAW file's arbitrary constant, the hole changes the energy by (-1619.096) − (-1544.930) = -74.166 eV, and the lowest empty level is at 2.758 eV. So on the scale with that constant, which isn't the photon's energy, the transitions begin at -71.408 eV. This site stands for Sc1, Sc2.

A hole in Sn1's 1s shell, on a 2×2×2 mesh. The settings with the hole are below, and then the last cycles without it and with it.

```
ENCUT = 450
LREAL = Auto
NBANDS = 261
ISMEAR = 0
SIGMA = 0.03
NELECT = 502.0
METAGGA = R2SCAN
ICORELEVEL = 2
CLNT = 2
CLN = 1
CLL = 0
CLZ = 1

       N       E                     dE             d eps       ncg     rms          rms(c)
DAV:   6    -0.154248730727E+04    0.39173E-04   -0.99160E-04  6225   0.813E-02    0.756E-02
DAV:   7    -0.154248728264E+04    0.24629E-04   -0.85471E-05  3210   0.367E-02
   1 F= -.15424873E+04 E0= -.15424873E+04  d E =-.966657E-19
the core state eigenenergies are
  13-  1s -29118.4869  2s  -4415.1963  2p  -3969.0083  3s   -857.3754  3p   -710.3514
       3d   -484.0849  4s   -134.5870  4p    -89.6747

       N       E                     dE             d eps       ncg     rms          rms(c)
DAV:  19    -0.128668490686E+04   -0.21231E-03   -0.11262E-03  5790   0.622E-02    0.811E-01
DAV:  20    -0.128668495088E+04   -0.44022E-04   -0.52835E-05  3045   0.281E-02
   1 F= -.12866850E+04 E0= -.12866850E+04  d E =-.229589E-41
```

The transitions use 1740 bands on a 2×2×2 mesh, and are amplified 3e+07 times. These are VASP's rows round the strongest, with the energy in eV on its own scale and ε₂ along xx, yy and zz, cut of the off-diagonal columns, which aren't used:

```
  29011.099064450646      0.002413134350      0.002271999863      0.000125429224
  29011.124031662170      0.030110437344      0.028366497476      0.002454766706
  29011.148998873698      0.229189711475      0.215690897125      0.030545716978
  29011.173966085222      1.066311520578      0.999782587380      0.239526041228
  29011.198933296750      3.043300340596      2.830689334648      1.175951989421
  29011.223900508274      5.366143259278      4.920555125770      3.600537275146
  29011.248867719802      5.958896145065      5.360984159519      6.869584927047
  29011.273834931326      4.534941936522      4.126997661084      8.220745523414
  29011.298802142850      3.404117473154      3.655891180754      6.387398267467
  29011.323769354378      3.895827663801      5.041434066474      3.667767742654
  29011.348736565902      4.477100347685      6.107648629865      2.017054905581
  29011.373703777430      3.484577482005      4.795578540666      1.121454097236
  29011.398670988954      1.679160601292      2.312304119950      0.487026343545
```

In the strongest row the mean of xx, yy and zz is 6.06, so before any further broadening σ = 29011.2 eV × (6.06/3e+07) × 2594 Å³/(ħc = 1973.3 eV Å) = 0.771 Mb, as 1 Å² is 100 Mb. The table's scale differs from the bands' by a constant, and on theirs that row is at 3.85 eV.

With the PAW file's arbitrary constant, the hole changes the energy by (-1286.685) − (-1542.487) = 255.802 eV, and the lowest empty level is at 3.831 eV. So on the scale with that constant, which isn't the photon's energy, the transitions begin at 259.633 eV. This site stands for Sn1.

A hole in I3's 1s shell, on a 2×2×2 mesh. The settings with the hole are below, and then the last cycles without it and with it.

```
ENCUT = 450
LREAL = Auto
NBANDS = 256
ISMEAR = 0
SIGMA = 0.03
METAGGA = R2SCAN
ICORELEVEL = 2
CLNT = 3
CLN = 1
CLL = 0
CLZ = 1
NELECT = 492.0

       N       E                     dE             d eps       ncg     rms          rms(c)
DAV:   5    -0.154248768681E+04   -0.15463E-03   -0.80364E-03  7095   0.227E-01    0.379E-01
DAV:   6    -0.154248764166E+04    0.45157E-04   -0.54736E-04  4935   0.709E-02
   1 F= -.15424876E+04 E0= -.15424876E+04  d E =-.177905E-31
the core state eigenenergies are
  19-  1s -33095.6977  2s  -5134.0203  2p  -4613.6711  3s  -1041.5393  3p   -871.7312
       3d   -617.6481  4s   -181.4425  4p   -127.6654  4d    -48.6084

       N       E                     dE             d eps       ncg     rms          rms(c)
DAV:  14    -0.955963469304E+03   -0.30845E-03   -0.10247E-02  5565   0.190E-01    0.759E-01
DAV:  15    -0.955963441494E+03    0.27810E-04   -0.61072E-04  4800   0.528E-02
   1 F= -.95596344E+03 E0= -.95596344E+03  d E =-.111897E-11
```

The transitions use 1740 bands on a 2×2×2 mesh, and are amplified 4e+07 times. These are VASP's rows round the strongest, with the energy in eV on its own scale and ε₂ along xx, yy and zz, cut of the off-diagonal columns, which aren't used:

```
  32981.345365153567      0.115253836115      0.259383203422      0.101070381482
  32981.370334397514      0.176899205616      0.335761006345      0.128496776361
  32981.395303641460      0.264862869990      0.361444002233      0.138825301132
  32981.420272885407      0.357336670129      0.319833359104      0.134429282272
  32981.445242129346      0.412900586201      0.244126458711      0.145740099143
  32981.470211373293      0.434408818371      0.166170327988      0.203072445662
  32981.495180617239      0.454297548122      0.097236063541      0.297097078083
  32981.520149861186      0.435029350986      0.046672705740      0.346931650582
  32981.545119105132      0.318156175026      0.018567368502      0.278688515777
  32981.570088349079      0.157924740437      0.006254766303      0.145160603511
  32981.595057593026      0.050588875514      0.001718939926      0.048169364666
  32981.620026836972      0.010592871886      0.000735025617      0.012318973399
  32981.644996080911      0.003898163592      0.002704357024      0.016037357738
```

In the strongest row the mean of xx, yy and zz is 0.283, so before any further broadening σ = 32981.5 eV × (0.283/4e+07) × 2594 Å³/(ħc = 1973.3 eV Å) = 0.0307 Mb, as 1 Å² is 100 Mb. The table's scale differs from the bands' by a constant, and on theirs that row is at 5.01 eV.

With the PAW file's arbitrary constant, the hole changes the energy by (-955.963) − (-1542.488) = 586.524 eV, and the lowest empty level is at 3.987 eV. So on the scale with that constant, which isn't the photon's energy, the transitions begin at 590.511 eV. This site stands for I1, I3.

A hole in I6's 1s shell, on a 2×2×2 mesh. The settings with the hole are below, and then the last cycles without it and with it.

```
ENCUT = 450
LREAL = Auto
NBANDS = 256
ISMEAR = 0
SIGMA = 0.03
METAGGA = R2SCAN
ICORELEVEL = 2
CLNT = 3
CLN = 1
CLL = 0
CLZ = 1
NELECT = 492.0

       N       E                     dE             d eps       ncg     rms          rms(c)
DAV:   5    -0.154248747988E+04   -0.15889E-03   -0.81491E-03  6990   0.226E-01    0.381E-01
DAV:   6    -0.154248743049E+04    0.49384E-04   -0.55373E-04  5175   0.732E-02
   1 F= -.15424874E+04 E0= -.15424874E+04  d E =-.989781E-33
the core state eigenenergies are
  19-  1s -33095.4613  2s  -5133.7851  2p  -4613.4358  3s  -1041.3056  3p   -871.4974
       3d   -617.4142  4s   -181.2113  4p   -127.4344  4d    -48.3784

       N       E                     dE             d eps       ncg     rms          rms(c)
DAV:  16    -0.956126980732E+03    0.14173E-03   -0.19698E-03  6600   0.112E-01    0.109E-01
DAV:  17    -0.956127021662E+03   -0.40930E-04   -0.46448E-04  4605   0.464E-02
   1 F= -.95612702E+03 E0= -.95612702E+03  d E =-.375334E-23
```

The transitions use 1740 bands on a 2×2×2 mesh, and are amplified 4e+07 times. These are VASP's rows round the strongest, with the energy in eV on its own scale and ε₂ along xx, yy and zz, cut of the off-diagonal columns, which aren't used:

```
  32981.387827331724      0.177586668794      0.073294385489      0.366444630015
  32981.412796896708      0.232440686731      0.086059084458      0.283266443041
  32981.437766461699      0.272468566829      0.100944265136      0.193606916743
  32981.462736026690      0.305207849790      0.115513693394      0.113839498264
  32981.487705591680      0.372899352323      0.137093650884      0.053759245090
  32981.512675156664      0.476517278672      0.166871524970      0.019733972392
  32981.537644721655      0.502762590499      0.171541679611      0.006333550147
  32981.562614286646      0.367021522815      0.124082496063      0.002319504557
  32981.587583851637      0.171835297428      0.057909933520      0.000896496378
  32981.612553416620      0.050142693206      0.016876272338      0.000262487873
  32981.637522981611      0.009025972815      0.003090186315      0.000063001735
  32981.662492546602      0.001085702170      0.000987152404      0.000157406116
  32981.687462111593      0.000731281826      0.004671731665      0.001047680061
```

In the strongest row the mean of xx, yy and zz is 0.227, so before any further broadening σ = 32981.5 eV × (0.227/4e+07) × 2594 Å³/(ħc = 1973.3 eV Å) = 0.0246 Mb, as 1 Å² is 100 Mb. The table's scale differs from the bands' by a constant, and on theirs that row is at 5.05 eV.

With the PAW file's arbitrary constant, the hole changes the energy by (-956.127) − (-1542.487) = 586.360 eV, and the lowest empty level is at 4.047 eV. So on the scale with that constant, which isn't the photon's energy, the transitions begin at 590.408 eV. This site stands for I5, I6.

A hole in I7's 1s shell, on a 2×2×2 mesh. The settings with the hole are below, and then the last cycles without it and with it.

```
ENCUT = 450
LREAL = Auto
NBANDS = 256
ISMEAR = 0
SIGMA = 0.03
METAGGA = R2SCAN
ICORELEVEL = 2
CLNT = 3
CLN = 1
CLL = 0
CLZ = 1
NELECT = 492.0

       N       E                     dE             d eps       ncg     rms          rms(c)
DAV:   5    -0.154248845884E+04   -0.15820E-03   -0.78793E-03  6945   0.222E-01    0.380E-01
DAV:   6    -0.154248841134E+04    0.47500E-04   -0.58688E-04  5340   0.749E-02
   1 F= -.15424884E+04 E0= -.15424884E+04  d E =-.141354E-32
the core state eigenenergies are
  19-  1s -33095.4885  2s  -5133.8135  2p  -4613.4640  3s  -1041.3354  3p   -871.5272
       3d   -617.4440  4s   -181.2426  4p   -127.4658  4d    -48.4107

       N       E                     dE             d eps       ncg     rms          rms(c)
DAV:  17    -0.955963201331E+03    0.19091E-03   -0.66786E-04  6150   0.521E-02    0.191E-01
DAV:  18    -0.955963150651E+03    0.50680E-04   -0.18169E-04  3960   0.342E-02
   1 F= -.95596315E+03 E0= -.95596315E+03  d E =-.335507E-39
```

The transitions use 1740 bands on a 2×2×2 mesh, and are amplified 4e+07 times. These are VASP's rows round the strongest, with the energy in eV on its own scale and ε₂ along xx, yy and zz, cut of the off-diagonal columns, which aren't used:

```
  32981.319029471044      0.165385237546      0.052053187793      0.107391621602
  32981.343999837423      0.231635775292      0.057525582273      0.124885552048
  32981.368970203810      0.312230496504      0.065025017038      0.127042068607
  32981.393940570189      0.419562345284      0.087624491686      0.140222931833
  32981.418910936576      0.536620927472      0.145491700765      0.208176358798
  32981.443881302956      0.599550691782      0.239709973002      0.344206281735
  32981.468851669335      0.535875518610      0.312264228255      0.469606453159
  32981.493822035722      0.350354893289      0.290225871774      0.458340580588
  32981.518792402101      0.156046829169      0.185571803078      0.303305779134
  32981.543762768488      0.045415252378      0.079893879916      0.132579675152
  32981.568733134867      0.008473700930      0.022650339068      0.037572523093
  32981.593703501254      0.001007678416      0.004136077086      0.006795902168
  32981.618673867633      0.000080045417      0.000478186089      0.000774864815
```

In the strongest row the mean of xx, yy and zz is 0.439, so before any further broadening σ = 32981.5 eV × (0.439/4e+07) × 2594 Å³/(ħc = 1973.3 eV Å) = 0.0476 Mb, as 1 Å² is 100 Mb. The table's scale differs from the bands' by a constant, and on theirs that row is at 4.98 eV.

With the PAW file's arbitrary constant, the hole changes the energy by (-955.963) − (-1542.488) = 586.525 eV, and the lowest empty level is at 3.793 eV. So on the scale with that constant, which isn't the photon's energy, the transitions begin at 590.318 eV. This site stands for I2, I4, I7, I8.

## ScI3, a competing phase

Within 0.02 Å its space group is R-3, and its cell of 8 atoms has these vectors in Å, which fix x, y and z: a₁ = (-7.1848, 0.0000, 0.0000); a₂ = (3.5924, -6.2223, 0.0000); a₃ = (3.5924, 2.0741, 6.8242). Each atom's number in VASP's tables for this cell (a supercell has its own), its site and its fractional coordinates are:

```
  1 Sc1   0.33289 0.16644 0.49933
  2 Sc1   0.66711 0.83356 0.50067
  3 I1    0.16387 0.23596 0.74485
  4 I1    0.49111 0.07209 0.25515
  5 I1    0.18305 0.41902 0.25515
  6 I1    0.83613 0.76404 0.25515
  7 I1    0.81695 0.58098 0.74485
  8 I1    0.50889 0.92791 0.74485
```

| Site | Atoms in the cell | Neighbours (within 1.2 times either atom's nearest, as they are or scaled by covalent radii, with no atom but hydrogen between; a cation among anions lists only those) |
| --- | --- | --- |
| Sc1 | 2 | 6 I at 2.88 Å |
| I1 | 6 | 2 Sc at 2.88 Å |

Its holes are made in a supercell of 32 atoms, in which a hole's images lie at least 10.7 Å away. The electron leaves the cell, whose charge a uniform background cancels.

With this electronic permittivity, from r²SCAN for independent particles, the images' energy is 0.355 eV.

```
  frequency dependent      REAL DIELECTRIC FUNCTION (independent particle, no local field effects) density-density
     E(ev)        X           Y           Z          XY          YZ          ZX
  --------------------------------------------------------------------------------------------------------------
    0.000000    5.548411    5.548411    5.220796    0.000833    0.000000   -0.000000
```

A hole in Sc1's 1s shell, on a 2×2×2 mesh. The settings with the hole are below, and then the last cycles without it and with it.

```
ENCUT = 450
LREAL = Auto
NBANDS = 136
ISMEAR = 0
SIGMA = 0.03
METAGGA = R2SCAN
ICORELEVEL = 2
CLNT = 1
CLN = 1
CLL = 0
CLZ = 1
NELECT = 256.0

       N       E                     dE             d eps       ncg     rms          rms(c)
DAV:   6    -0.729071882412E+03   -0.79204E-05   -0.14685E-03  3248   0.166E-01    0.147E-01
DAV:   7    -0.729071892537E+03   -0.10125E-04   -0.14851E-04  1912   0.823E-02
   1 F= -.72907189E+03 E0= -.72907189E+03  d E =-.242627E-11
the core state eigenenergies are
   1-  1s  -4433.0144  2s   -480.6886  2p   -395.0871

       N       E                     dE             d eps       ncg     rms          rms(c)
DAV:  22    -0.803317047306E+03   -0.11980E-03   -0.68649E-04  2208   0.733E-02    0.574E-02
DAV:  23    -0.803317046995E+03    0.31143E-06   -0.20483E-05  1280   0.303E-02
   1 F= -.80331705E+03 E0= -.80331705E+03  d E =-.685028E-46
```

The transitions use 816 bands on a 3×3×3 mesh, and are amplified 800000 times. These are VASP's rows round the strongest, with the energy in eV on its own scale and ε₂ along xx, yy and zz, cut of the off-diagonal columns, which aren't used:

```
   4402.507073376688      0.189464934708      0.254836472619      0.695325279435
   4402.532602565129      0.221730546488      0.236766778250      0.588648402587
   4402.558131753571      0.285949251965      0.265342353591      0.448225086191
   4402.583660942012      0.376523229428      0.310506897841      0.401939444150
   4402.609190130454      0.468465022041      0.355834273914      0.437987068815
   4402.634719318896      0.520548888946      0.445611457116      0.493083668990
   4402.660248507337      0.507892610530      0.553289331115      0.513434634910
   4402.685777695779      0.459693134805      0.573105465825      0.491926039148
   4402.711306884220      0.425386855209      0.494610585255      0.453741096655
   4402.736836072662      0.432648932705      0.416639698143      0.397506604329
   4402.762365261104      0.474817571434      0.390791770842      0.327592111965
   4402.787894449545      0.502500010448      0.374227521262      0.269671395353
   4402.813423637986      0.464185235324      0.338321067970      0.234097587173
```

In the strongest row the mean of xx, yy and zz is 0.525, so before any further broadening σ = 4402.7 eV × (0.525/800000) × 1220 Å³/(ħc = 1973.3 eV Å) = 0.179 Mb, as 1 Å² is 100 Mb. The table's scale differs from the bands' by a constant, and on theirs that row is at 9.00 eV.

With the PAW file's arbitrary constant, the hole changes the energy by (-803.317) − (-729.072) = -74.245 eV, and the lowest empty level is at 2.831 eV. So on the scale with that constant, which isn't the photon's energy, the transitions begin at -71.414 eV. This site stands for Sc1.

A hole in I1's 1s shell, on a 2×2×2 mesh. The settings with the hole are below, and then the last cycles without it and with it.

```
ENCUT = 450
LREAL = Auto
NBANDS = 136
ISMEAR = 0
SIGMA = 0.03
METAGGA = R2SCAN
ICORELEVEL = 2
CLNT = 2
CLN = 1
CLL = 0
CLZ = 1
NELECT = 256.0

       N       E                     dE             d eps       ncg     rms          rms(c)
DAV:   6    -0.726629255306E+03   -0.40177E-04   -0.18793E-04  2104   0.601E-02    0.108E-01
DAV:   7    -0.726629270391E+03   -0.15085E-04   -0.65885E-05  1304   0.370E-02
   1 F= -.72662927E+03 E0= -.72662927E+03  d E =-.422491E-43
the core state eigenenergies are
   9-  1s -33095.3246  2s  -5133.6530  2p  -4613.3030  3s  -1041.1801  3p   -871.3720
       3d   -617.2882  4s   -181.0965  4p   -127.3207  4d    -48.2683

       N       E                     dE             d eps       ncg     rms          rms(c)
DAV:  17    -0.140336855885E+03   -0.47930E-04   -0.34391E-04  2328   0.490E-02    0.159E-01
DAV:  18    -0.140336832664E+03    0.23221E-04   -0.44269E-05  1344   0.268E-02
   1 F= -.14033683E+03 E0= -.14033683E+03  d E =-.181818E-20
```

The transitions use 816 bands on a 3×3×3 mesh, and are amplified 4e+07 times. These are VASP's rows round the strongest, with the energy in eV on its own scale and ε₂ along xx, yy and zz, cut of the off-diagonal columns, which aren't used:

```
  32981.646082783765      0.244628545213      0.120463809347      0.078133994027
  32981.671044110204      0.215495297191      0.115930315938      0.066978566169
  32981.696005436635      0.281443952354      0.131470793585      0.051833248909
  32981.720966763067      0.603928723025      0.236331277071      0.051579477716
  32981.745928089498      1.168654918916      0.445186707749      0.112657215573
  32981.770889415930      1.560775681838      0.632706215167      0.328835370795
  32981.795850742368      1.422413002403      0.688358782403      0.770828048221
  32981.820812068800      0.952769401457      0.647541389673      1.242495638197
  32981.845773395231      0.518088703015      0.536505387222      1.315500288426
  32981.870734721662      0.233855564576      0.346761844465      0.903772155474
  32981.895696048094      0.080653650739      0.156056672539      0.401659965147
  32981.920657374532      0.019390651671      0.046159040521      0.115055831047
  32981.945618700964      0.003088818667      0.008732979634      0.021098150322
```

In the strongest row the mean of xx, yy and zz is 0.961, so before any further broadening σ = 32981.8 eV × (0.961/4e+07) × 1220 Å³/(ħc = 1973.3 eV Å) = 0.049 Mb, as 1 Å² is 100 Mb. The table's scale differs from the bands' by a constant, and on theirs that row is at 5.31 eV.

With the PAW file's arbitrary constant, the hole changes the energy by (-140.337) − (-726.629) = 586.292 eV, and the lowest empty level is at 4.081 eV. So on the scale with that constant, which isn't the photon's energy, the transitions begin at 590.373 eV. This site stands for I1.

## SnI2, a competing phase

It has no runs with a core hole.

## The spectra

Each is the mean over directions and sites, broadened by a Gaussian of 0.7 eV and a Lorentzian of 0.4 eV. Energies are counted from where the reference's curve first reaches half its greatest height. Two crystals' maxima need not be the same features. So the reference's whole curve is moved, in steps of 0.01 eV up to 4 either way, and scaled, until it fits the other best by least squares, leaving out the last 4 eV. The misfit is the root mean square of what is left, as a share of the curve's own, and the shift is given only where that is under 15%. Transitions are kept up to 20 eV above the lowest empty level, or until bands run out, so an edge with weak low states ends soon after its main peak. A charged cell's images would raise a tightly bound final state by their energy and lower a free one by as much, so they aren't corrected for. The error bar is the largest of the difference between two crystals' image energies, the fit's own uncertainty, taken as half the range of shifts whose misfit is within a tenth of the best, and the spectra's step of 0.05 eV. Sn's edge in SnI2 has no result. I's edge in SnI2 has no result. In F1-1 these sites' edges stand in for their element's other sites: Sc2 (of 2 sites); I3, I6 and I7 (of 8 sites). The transitions of Sc were kept only up to 20 eV above the lowest empty level. In other compounds a longer range often showed a further peak of a transition metal beyond such a curve's end, at times the highest, and could change its zero, misfit and shift. So those hold here only for the range that is drawn.

### Sc

The curves' zero, the half height of ScI3's, lies at -65.97 eV on the scale with the file's constant. The cross-sections are in Mb per atom.

| Energy (eV) | Sc2SnI8 (F1) | ScI3 |
| --- | --- | --- |
| -8.45 | 0 | 0 |
| -8.20 | 0 | 0 |
| -7.95 | 0 | 0 |
| -7.70 | 0 | 0 |
| -7.45 | 0 | 0 |
| -7.20 | 0 | 0 |
| -6.95 | 0 | 0 |
| -6.70 | 0 | 0.000134 |
| -6.45 | 0 | 0.000197 |
| -6.20 | 0 | 0.00022 |
| -5.95 | 0 | 0.000209 |
| -5.70 | 0.000164 | 0.000224 |
| -5.45 | 0.00025 | 0.000283 |
| -5.20 | 0.000364 | 0.000357 |
| -4.95 | 0.000506 | 0.000452 |
| -4.70 | 0.000683 | 0.000597 |
| -4.45 | 0.000917 | 0.000811 |
| -4.20 | 0.00123 | 0.00119 |
| -3.95 | 0.00168 | 0.00186 |
| -3.70 | 0.00219 | 0.00269 |
| -3.45 | 0.00269 | 0.0032 |
| -3.20 | 0.0034 | 0.00313 |
| -2.95 | 0.00457 | 0.0029 |
| -2.70 | 0.00586 | 0.00303 |
| -2.45 | 0.00651 | 0.00343 |
| -2.20 | 0.00629 | 0.00365 |
| -1.95 | 0.00558 | 0.00361 |
| -1.70 | 0.00505 | 0.00371 |
| -1.45 | 0.00519 | 0.00428 |
| -1.20 | 0.00631 | 0.00553 |
| -0.95 | 0.00898 | 0.00804 |
| -0.70 | 0.0147 | 0.0132 |
| -0.45 | 0.0262 | 0.0232 |
| -0.20 | 0.0456 | 0.0397 |
| +0.05 | 0.0715 | 0.0611 |
| +0.30 | 0.0979 | 0.0827 |
| +0.55 | 0.117 | 0.099 |
| +0.80 | 0.124 | 0.106 |
| +1.05 | 0.119 | 0.106 |
| +1.30 | 0.107 | 0.104 |
| +1.55 | 0.0933 | 0.103 |
| +1.80 | 0.0823 | 0.102 |
| +2.05 | 0.075 | 0.0988 |
| +2.30 | 0.0709 | 0.0934 |
| +2.55 | 0.0681 | 0.0874 |
| +2.80 | 0.0651 | 0.0809 |
| +3.05 | 0.0614 | 0.0737 |
| +3.30 | 0.0568 | 0.0659 |
| +3.55 | 0.0521 | 0.0582 |
| +3.80 | 0.0479 | 0.0514 |
| +4.05 | 0.0449 | 0.0456 |
| +4.30 | 0.0433 | 0.0407 |
| +4.55 | 0.0435 | 0.037 |
| +4.80 | 0.0457 | 0.0354 |
| +5.05 | 0.0495 | 0.036 |
| +5.30 | 0.0538 | 0.038 |
| +5.55 | 0.0574 | 0.0417 |
| +5.80 | 0.06 | 0.0473 |
| +6.05 | 0.0616 | 0.0533 |
| +6.30 | 0.0624 | 0.058 |
| +6.55 | 0.0626 | 0.0613 |
| +6.80 | 0.0628 | 0.0629 |
| +7.05 | 0.0624 | 0.0618 |
| +7.30 | 0.0602 | 0.0589 |
| +7.55 | 0.0566 | 0.0557 |
| +7.80 | 0.0534 | 0.0535 |
| +8.05 | 0.0509 | 0.0522 |
| +8.30 | 0.0484 | 0.0508 |
| +8.55 | 0.0467 | 0.0491 |
| +8.80 | 0.0462 | 0.0481 |
| +9.05 | 0.0465 | 0.049 |
| +9.30 | 0.047 | 0.0514 |
| +9.55 | 0.048 | 0.0537 |
| +9.80 | 0.0499 | 0.055 |
| +10.05 | 0.0519 | 0.0556 |
| +10.30 | 0.0525 | 0.0557 |
| +10.55 | 0.0515 | 0.055 |
| +10.80 | 0.0502 | 0.0536 |
| +11.05 | 0.0495 | 0.0521 |
| +11.30 | 0.0495 | 0.0516 |
| +11.55 | 0.05 | 0.0523 |
| +11.80 | 0.0508 | 0.0535 |
| +12.05 | 0.0518 | 0.0537 |
| +12.30 | 0.0526 | 0.0526 |
| +12.55 | 0.0521 | 0.0509 |
| +12.80 | 0.0505 | 0.0492 |
| +13.05 | 0.049 | 0.0477 |
| +13.30 | 0.0477 | 0.0462 |

### Sn

The curves' zero, the half height of Sc2SnI8 (F1)'s, lies at 259.23 eV on the scale with the file's constant. The cross-sections are in Mb per atom.

| Energy (eV) | Sc2SnI8 (F1) |
| --- | --- |
| -2.60 | 0.000941 |
| -2.35 | 0.00112 |
| -2.10 | 0.00135 |
| -1.85 | 0.00167 |
| -1.60 | 0.00212 |
| -1.35 | 0.00278 |
| -1.10 | 0.00385 |
| -0.85 | 0.00574 |
| -0.60 | 0.00974 |
| -0.35 | 0.0195 |
| -0.10 | 0.0419 |
| +0.15 | 0.0776 |
| +0.40 | 0.104 |
| +0.65 | 0.0962 |
| +0.90 | 0.0657 |
| +1.15 | 0.0391 |
| +1.40 | 0.0231 |
| +1.65 | 0.014 |
| +1.90 | 0.00939 |
| +2.15 | 0.00733 |
| +2.40 | 0.006 |
| +2.65 | 0.00461 |
| +2.90 | 0.00329 |
| +3.15 | 0.00232 |
| +3.40 | 0.00174 |
| +3.65 | 0.00147 |
| +3.90 | 0.00142 |
| +4.15 | 0.00158 |
| +4.40 | 0.00202 |
| +4.65 | 0.00273 |
| +4.90 | 0.00359 |
| +5.15 | 0.00439 |
| +5.40 | 0.00495 |
| +5.65 | 0.00526 |
| +5.90 | 0.00538 |
| +6.15 | 0.00538 |
| +6.40 | 0.00533 |
| +6.65 | 0.00524 |
| +6.90 | 0.00531 |
| +7.15 | 0.00543 |
| +7.40 | 0.00574 |
| +7.65 | 0.00631 |
| +7.90 | 0.00694 |
| +8.15 | 0.00742 |
| +8.40 | 0.00784 |
| +8.65 | 0.00844 |
| +8.90 | 0.00925 |
| +9.15 | 0.00996 |
| +9.40 | 0.0103 |
| +9.65 | 0.0102 |
| +9.90 | 0.00972 |
| +10.15 | 0.00901 |
| +10.40 | 0.0083 |
| +10.65 | 0.00776 |
| +10.90 | 0.0075 |
| +11.15 | 0.00756 |
| +11.40 | 0.00788 |
| +11.65 | 0.00816 |
| +11.90 | 0.0082 |
| +12.15 | 0.00813 |
| +12.40 | 0.0082 |
| +12.65 | 0.00836 |
| +12.90 | 0.00842 |
| +13.15 | 0.00844 |
| +13.40 | 0.00867 |
| +13.65 | 0.00908 |
| +13.90 | 0.00935 |
| +14.15 | 0.0093 |
| +14.40 | 0.00902 |
| +14.65 | 0.00869 |
| +14.90 | 0.00844 |
| +15.15 | 0.00831 |
| +15.40 | 0.00835 |
| +15.65 | 0.00851 |
| +15.90 | 0.00871 |
| +16.15 | 0.00883 |
| +16.40 | 0.00878 |
| +16.65 | 0.00873 |
| +16.90 | 0.00891 |
| +17.15 | 0.00925 |
| +17.40 | 0.0095 |
| +17.65 | 0.00951 |
| +17.90 | 0.00931 |
| +18.15 | 0.00899 |
| +18.40 | 0.00862 |
| +18.65 | 0.00835 |
| +18.90 | 0.00833 |
| +19.15 | 0.00851 |

### I

The curves' zero, the half height of ScI3's, lies at 591.05 eV on the scale with the file's constant. The cross-sections are in Mb per atom.

| Energy (eV) | Sc2SnI8 (F1) | ScI3 |
| --- | --- | --- |
| -3.75 | 0.0000681 | 0.0000594 |
| -3.50 | 0.0000782 | 0.0000683 |
| -3.25 | 0.0000908 | 0.0000794 |
| -3.00 | 0.000107 | 0.0000936 |
| -2.75 | 0.00013 | 0.000114 |
| -2.50 | 0.000161 | 0.000141 |
| -2.25 | 0.000204 | 0.00018 |
| -2.00 | 0.000269 | 0.000238 |
| -1.75 | 0.000378 | 0.000338 |
| -1.50 | 0.000593 | 0.000537 |
| -1.25 | 0.00105 | 0.000977 |
| -1.00 | 0.00193 | 0.00183 |
| -0.75 | 0.00315 | 0.00299 |
| -0.50 | 0.00439 | 0.00393 |
| -0.25 | 0.00571 | 0.0046 |
| +0.00 | 0.00737 | 0.00566 |
| +0.25 | 0.0087 | 0.00725 |
| +0.50 | 0.00854 | 0.00807 |
| +0.75 | 0.0069 | 0.0069 |
| +1.00 | 0.00498 | 0.00463 |
| +1.25 | 0.00351 | 0.0028 |
| +1.50 | 0.00249 | 0.00173 |
| +1.75 | 0.00175 | 0.00115 |
| +2.00 | 0.00128 | 0.000898 |
| +2.25 | 0.00113 | 0.000889 |
| +2.50 | 0.00136 | 0.00114 |
| +2.75 | 0.00205 | 0.00177 |
| +3.00 | 0.00312 | 0.00281 |
| +3.25 | 0.00421 | 0.00394 |
| +3.50 | 0.00515 | 0.00485 |
| +3.75 | 0.00608 | 0.00571 |
| +4.00 | 0.00705 | 0.00676 |
| +4.25 | 0.00787 | 0.00785 |
| +4.50 | 0.00847 | 0.00869 |
| +4.75 | 0.0089 | 0.00937 |
| +5.00 | 0.0092 | 0.0101 |
| +5.25 | 0.00935 | 0.0107 |
| +5.50 | 0.00937 | 0.0108 |
| +5.75 | 0.0094 | 0.0105 |
| +6.00 | 0.00951 | 0.0103 |
| +6.25 | 0.00959 | 0.0103 |
| +6.50 | 0.00944 | 0.0103 |
| +6.75 | 0.00903 | 0.0102 |
| +7.00 | 0.00849 | 0.0101 |
| +7.25 | 0.00787 | 0.00988 |
| +7.50 | 0.00726 | 0.00943 |
| +7.75 | 0.00676 | 0.00852 |
| +8.00 | 0.00644 | 0.00747 |
| +8.25 | 0.00624 | 0.00668 |
| +8.50 | 0.00608 | 0.00618 |
| +8.75 | 0.00588 | 0.00581 |
| +9.00 | 0.0057 | 0.00559 |
| +9.25 | 0.00565 | 0.00556 |
| +9.50 | 0.00572 | 0.0056 |
| +9.75 | 0.00577 | 0.00563 |
| +10.00 | 0.0058 | 0.0057 |
| +10.25 | 0.0059 | 0.00584 |
| +10.50 | 0.00607 | 0.00593 |
| +10.75 | 0.00618 | 0.00593 |
| +11.00 | 0.0062 | 0.00589 |
| +11.25 | 0.00623 | 0.00584 |
| +11.50 | 0.00631 | 0.00578 |
| +11.75 | 0.00637 | 0.00571 |
| +12.00 | 0.00637 | 0.00572 |
| +12.25 | 0.00639 | 0.00585 |
| +12.50 | 0.00644 | 0.0061 |
| +12.75 | 0.00651 | 0.00635 |
| +13.00 | 0.0066 | 0.00656 |
| +13.25 | 0.0067 | 0.0068 |
| +13.50 | 0.00678 | 0.00699 |
| +13.75 | 0.0068 | 0.00698 |
| +14.00 | 0.00677 | 0.00674 |
| +14.25 | 0.00683 | 0.00643 |
| +14.50 | 0.00694 | 0.00625 |
| +14.75 | 0.00702 | 0.00627 |
| +15.00 | 0.00698 | 0.00644 |
| +15.25 | 0.0069 | 0.0066 |
| +15.50 | 0.00687 | 0.00662 |
| +15.75 | 0.0069 | 0.00655 |
| +16.00 | 0.00694 | 0.00659 |
| +16.25 | 0.00696 | 0.00672 |
| +16.50 | 0.00704 | 0.00683 |
| +16.75 | 0.00719 | 0.00681 |
| +17.00 | 0.00727 | 0.00667 |
| +17.25 | 0.00725 | 0.00651 |
| +17.50 | 0.00721 | 0.00644 |
| +17.75 | 0.00719 | 0.00655 |
| +18.00 | 0.00717 | 0.00673 |

| Element | Phase | Fitted shift (eV) | The fit's uncertainty (eV) | Difference of image energies (eV) |
| --- | --- | --- | --- | --- |
| Sc | Sc2SnI8 (F1) | -0.20 | 0.14 | 0.10 |
| I | Sc2SnI8 (F1) | -0.09 | 0.11 | 0.10 |

| Element | Phase | Reference | Up to five most prominent maxima, in eV (height in Mb) | Misfit to the reference (%) | Shift that aligns them (eV) |
| --- | --- | --- | --- | --- | --- |
| Sc | Sc2SnI8 (F1) | ScI3 | +0.8 (0.124), +6.8 (0.0628), +12.3 (0.0526) | 13.3 | -0.20 ± 0.14 |
| Sc | ScI3 | ScI3 | +0.9 (0.107), +6.8 (0.0629), +10.2 (0.0557) | the reference |  |
| Sn | Sc2SnI8 (F1) | Sc2SnI8 (F1) | +0.5 (0.106) | the reference |  |
| I | Sc2SnI8 (F1) | ScI3 | +0.4 (0.00885), +6.2 (0.00959) | 10.4 | -0.09 ± 0.11 |
| I | ScI3 | ScI3 | +0.5 (0.00807), +5.4 (0.0108), +13.6 (0.00702), +16.6 (0.00684) | the reference |  |

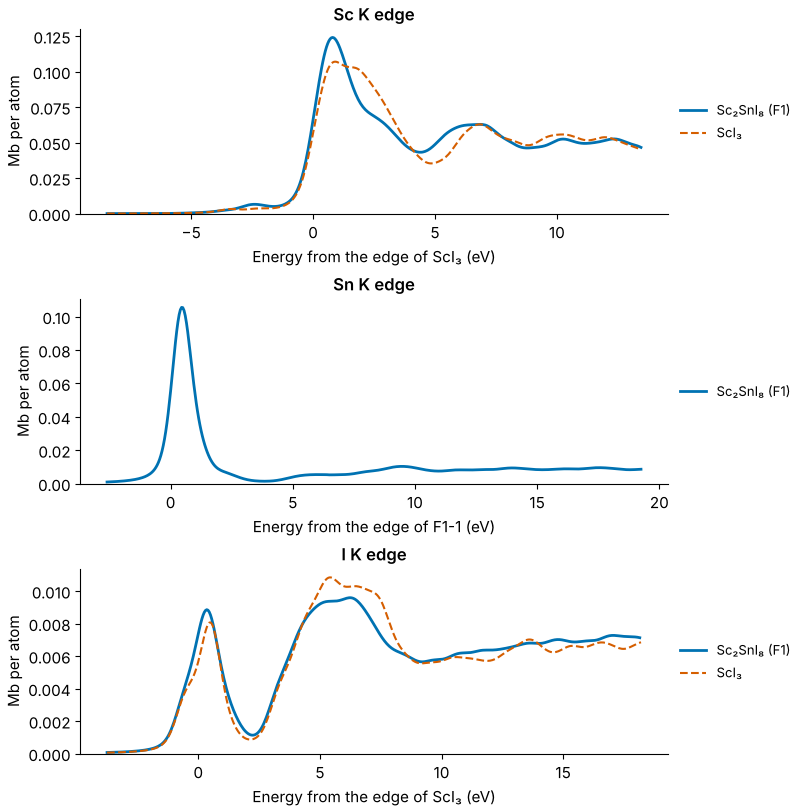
The K edges of a powder of Sc2SnI8 (F1) and of its competing phases, with a whole core hole, in r²SCAN. Lines are broadened by a Gaussian of 0.7 eV and a Lorentzian of 0.4 eV. The hole's lifetime isn't included, and would blur a heavy element's edge much more.

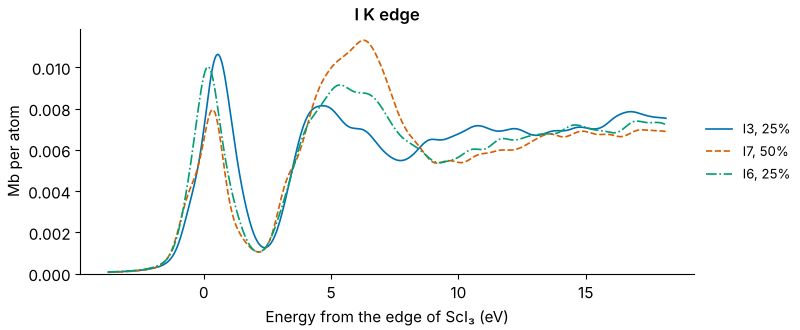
The K edges of single sites of Sc2SnI8 (F1-1), each with the share of the element's atoms that it stands for.

## Wall times

Each is the whole time from the start to the converged result. Like runs can differ several times over from one machine to another.

```
VASP, r²SCAN, ground state, a hole in Sc2's 1s and its K edge, Sc2SnI8 (F1-1), 66 atoms, 450 eV, 2×2×2 k-points, then 1740 bands on 2×2×2: 42.2 min on 60 virtual CPU cores (Intel(R) Xeon(R) Processor)
VASP, r²SCAN, ground state, a hole in Sn1's 1s and its K edge, Sc2SnI8 (F1-1), 66 atoms, 450 eV, 2×2×2 k-points, then 1740 bands on 2×2×2: 52.3 min on 60 virtual CPU cores (Intel(R) Xeon(R) Processor)
VASP, r²SCAN, ground state, a hole in I3's 1s and its K edge, Sc2SnI8 (F1-1), 66 atoms, 450 eV, 2×2×2 k-points, then 1740 bands on 2×2×2: 42.6 min on 60 virtual CPU cores (Intel(R) Xeon(R) Processor)
VASP, r²SCAN, ground state, a hole in I6's 1s and its K edge, Sc2SnI8 (F1-1), 66 atoms, 450 eV, 2×2×2 k-points, then 1740 bands on 2×2×2: 23.2 min on 60 virtual CPU cores (AMD EPYC)
VASP, r²SCAN, ground state, a hole in I7's 1s and its K edge, Sc2SnI8 (F1-1), 66 atoms, 450 eV, 2×2×2 k-points, then 1740 bands on 2×2×2: 44.1 min on 60 virtual CPU cores (Intel(R) Xeon(R) Processor)
VASP, r²SCAN, ground state, a hole in Sc1's 1s and its K edge, ScI3, 32 atoms, 450 eV, 2×2×2 k-points, then 816 bands on 3×3×3: 25.3 min on 16 virtual CPU cores (AMD EPYC)
VASP, r²SCAN, ground state, a hole in I1's 1s and its K edge, ScI3, 32 atoms, 450 eV, 2×2×2 k-points, then 816 bands on 3×3×3: 35.2 min on 16 virtual CPU cores (AMD EPYC)
```
